# Optical properties: TlPPo3, polymorph S2

The nominal charges in TlPPo3 are Tl +1, P +5 and Po -2.

It is one ordered structure, in space group P1.



### Set-up

The cell has 40 atoms, and these vectors in Å, which fix the axes x, y and z and all fractional coordinates: a₁ = (6.4771, 0.0000, 0.0000); a₂ = (-3.1948, 13.2278, 0.0000); a₃ = (-0.2177, -2.3727, 16.1578). The ground state is that of r²SCAN+rVV10 in VASP, at 600 eV on a 5×3×2 mesh, with 592 valence electrons.

```
       N       E                     dE             d eps       ncg     rms          rms(c)
DAV:   1    -0.190402402280E+04   -0.19040E+04   -0.89374E+00 13128   0.173E+01    0.223E+00
DAV:   2    -0.190403807933E+04   -0.14057E-01   -0.13494E+00 16120   0.820E+00    0.224E+00
DAV:   3    -0.190404896153E+04   -0.10882E-01   -0.23298E-01 16472   0.245E+00    0.198E+00
DAV:   4    -0.190405372666E+04   -0.47651E-02   -0.57373E-02 17120   0.130E+00    0.823E-01
DAV:   5    -0.190405484054E+04   -0.11139E-02   -0.25709E-02 17048   0.967E-01    0.170E-01
DAV:   6    -0.190405461718E+04    0.22336E-03   -0.74333E-03 15896   0.734E-01    0.865E-02
DAV:   7    -0.190405455784E+04    0.59339E-04   -0.19393E-03 15336   0.266E-01    0.808E-02
DAV:   8    -0.190405457114E+04   -0.13302E-04   -0.45162E-04 15456   0.106E-01    0.198E-02
DAV:   9    -0.190405457982E+04   -0.86791E-05   -0.57361E-05 10288   0.627E-02
   1 F= -.19040546E+04 E0= -.19040249E+04  d E =-.592927E-01
```

Its density was then held while many empty bands were found on other meshes. ε₂ is the sum of the squared dipoles of all the vertical transitions at each energy, broadened by Gaussians of 0.2 eV, and ε₁ follows from it by the Kramers–Kronig relation. This treats electrons and holes as independent, so it has no excitons, no local fields and no transitions that need a phonon. These are the optical run's main settings.

```
ENCUT = 600
NBANDS = 676
ISMEAR = 0
SIGMA = 0.2
METAGGA = R2SCAN
LUSE_VDW = True
BPARAM = 11.95
CPARAM = 0.0093
ICHARG = 11
LOPTICS = True
OMEGAMAX = 120
NEDOS = 12001
CSHIFT = 0.01
```

### Convergence

Bands cross the Fermi level, so there is no gap, and the free electrons screen light with a plasma energy ωp, which their velocities at the Fermi level set. The run has no spin. Magnetic order or a larger cell, which it doesn't allow, could open a gap. A run is complete up to its top band's lowest level, measured from the Fermi level, and VASP rounds the number of bands up to suit its processors.

On the 2×2×2 mesh VASP gives this tensor of ωp², in eV²:

```
 plasma frequency squared (from intraband transitions)
       0.000      -0.000       0.000
      -0.000       0.000      -0.000
       0.000      -0.000       0.000
```

On the 3×2×2 mesh VASP gives this tensor of ωp², in eV²:

```
 plasma frequency squared (from intraband transitions)
      56.890       0.483       0.973
       0.483       0.607      -0.322
       0.973      -0.322       0.523
```

On the 4×2×2 mesh VASP gives this tensor of ωp², in eV²:

```
 plasma frequency squared (from intraband transitions)
       0.613      -0.004       0.309
      -0.004       0.368      -0.241
       0.309      -0.241       0.699
```

| Mesh | Distinct points | Bands | Complete to (eV) | ωp² along x (eV²) | Along y | Along z |
| --- | --- | --- | --- | --- | --- | --- |
| 2×2×2 | 8 | 688 | 21.74 | 0.00 | 0.00 | 0.00 |
| 3×2×2 | 8 | 688 | 21.43 | 56.89 | 0.61 | 0.52 |
| 4×2×2 | 12 | 688 | 21.37 | 0.61 | 0.37 | 0.70 |

A metal's sums are rough, so the meshes are averaged. Symmetry cancels the velocity at every point of the 2×2×2 mesh, so its ωp² is left out of the mean, and it takes the others'. The free electrons add −ωp² / (ω (ω + iγ)) to the tensor, with an assumed damping γ of 0.1 eV. VASP's mean ωp² is 9.950 eV², whose root is 3.15 eV. That is rough, and its filling is smeared by 0.2 eV. The calculation of the carriers, which interpolates the bands to a far denser mesh, gave principal plasma energies of 0.649, 1.610 and 6.204 eV. Those are used from here on, along their own axes: 0.649 eV along (0.00, 0.99, 0.16), 1.610 eV along (0.00, -0.16, 0.99) and 6.204 eV along (1.00, 0.00, 0.00).

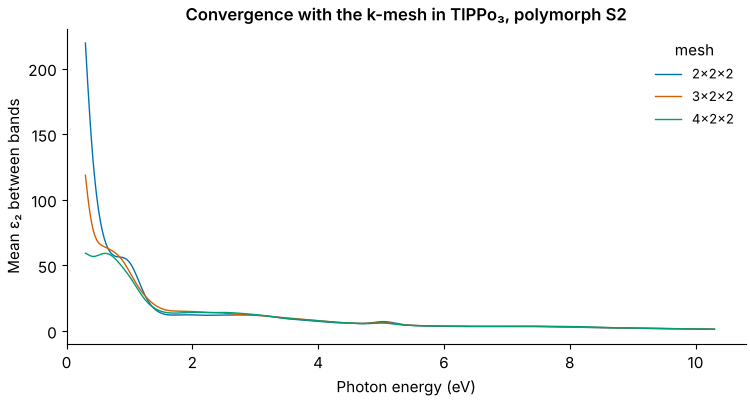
The mean ε₂ of transitions between bands on each k-mesh, as calculated, with no shift and no further smoothing.

### The spectrum

 These are rows of VASP's imaginary part, every 0.1 eV and then every 0.5, on the 4×2×2 mesh, which has only the transitions between bands.

```
  frequency dependent IMAGINARY DIELECTRIC FUNCTION (independent particle, no local field effects) density-density
     E(ev)      X         Y         Z
    0.100000   18.339666   35.266510   53.094779
    0.200000   27.006042   57.850761   83.317451
    0.300000   26.926223   69.149536   81.873499
    0.400000   24.277754   80.487189   66.166257
    0.500000   22.121283   94.610841   56.143733
    0.600000   20.172607  104.409216   52.847997
    0.700000   17.742535  104.500231   51.565221
    0.800000   14.729753   94.565543   51.991928
    0.900000   11.537306   80.417758   52.253834
    1.000000    8.822362   67.754834   48.481835
    1.100000    6.936276   54.861139   41.356906
    1.200000    5.846690   40.702770   34.458212
    1.300000    5.477984   29.158141   28.855185
    1.400000    5.647615   22.077032   24.320445
    1.500000    6.000429   18.042674   21.281630
    1.600000    6.333544   15.731307   19.950042
    1.700000    6.646342   14.602196   19.787206
    1.800000    6.950318   14.310336   20.090715
    1.900000    7.276330   14.433701   20.484719
    2.000000    7.592664   14.541483   20.637560
    2.100000    7.810436   14.563453   20.221070
    2.200000    7.951797   14.757002   19.445177
    2.300000    8.081612   15.191114   18.852785
    2.400000    8.196838   15.617981   18.630276
    2.500000    8.251519   15.843882   18.431005
    2.600000    8.205461   15.915686   17.913586
    2.700000    8.024506   15.928128   17.215567
    2.800000    7.683052   15.915555   16.525973
    2.900000    7.227884   15.897680   15.789174
    3.000000    6.794880   15.729209   15.028964
    3.100000    6.523502   15.103030   14.353617
    3.200000    6.422074   14.017116   13.721282
    3.300000    6.359035   12.862740   13.001231
    3.400000    6.217797   11.924710   12.221215
    3.500000    6.010781   11.281691   11.548668
    3.600000    5.814687   10.925977   11.029845
    3.700000    5.626209   10.690540   10.542119
    3.800000    5.419663   10.405823    9.958673
    3.900000    5.279449    9.997776    9.293913
    4.000000    5.282322    9.407907    8.619553
    4.100000    5.358490    8.693600    7.921532
    4.200000    5.398094    8.038381    7.251360
    4.300000    5.384246    7.553784    6.756681
    4.400000    5.338902    7.180925    6.447772
    4.500000    5.259285    6.793703    6.208897
    4.600000    5.195073    6.344969    5.965646
    4.700000    5.341486    5.896022    5.720133
    4.800000    5.971403    5.517101    5.509822
    4.900000    7.089101    5.209765    5.345318
    5.000000    8.071061    4.937959    5.178895
    5.100000    8.050816    4.693877    4.956258
    5.200000    6.981939    4.489703    4.684440
    5.300000    5.744403    4.310950    4.418226
    5.400000    4.989746    4.148821    4.210387
    5.500000    4.626784    4.019753    4.064775
    5.600000    4.381180    3.922546    3.935784
    5.700000    4.181190    3.850215    3.803073
    5.800000    4.035913    3.804253    3.698892
    5.900000    3.910153    3.774590    3.642611
    6.000000    3.797603    3.756631    3.605128
    6.100000    3.735481    3.749123    3.548198
    6.200000    3.707429    3.741730    3.464973
    6.300000    3.668746    3.740133    3.383217
    6.400000    3.636692    3.753348    3.326606
    6.500000    3.654367    3.777765    3.291195
    6.600000    3.709061    3.818626    3.274125
    6.700000    3.739450    3.879799    3.277789
    6.800000    3.704885    3.937513    3.286969
    6.900000    3.629462    3.960360    3.287201
    7.000000    3.565011    3.948514    3.298503
    7.100000    3.533613    3.924088    3.356073
    7.200000    3.522670    3.901234    3.453758
    7.300000    3.529561    3.886038    3.541259
    7.400000    3.581076    3.868152    3.568317
    7.500000    3.671833    3.812497    3.521712
    7.600000    3.756433    3.709845    3.437540
    7.700000    3.823597    3.599901    3.358507
    7.800000    3.898374    3.512118    3.295290
    7.900000    3.981218    3.431365    3.236429
    8.000000    4.011952    3.331587    3.164123
    8.100000    3.909606    3.211759    3.073492
    8.200000    3.665837    3.086187    2.981788
    8.300000    3.348020    2.968949    2.901994
    8.400000    3.028460    2.867506    2.821665
    8.500000    2.754174    2.777063    2.731621
    8.600000    2.535378    2.690357    2.651901
    8.700000    2.352723    2.602883    2.597481
    8.800000    2.191091    2.505757    2.557382
    8.900000    2.048307    2.393534    2.517203
    9.000000    1.923565    2.275341    2.465666
    9.100000    1.816222    2.162528    2.401315
    9.200000    1.725291    2.062046    2.340127
    9.300000    1.648115    1.983687    2.289402
    9.400000    1.580811    1.935459    2.235254
    9.500000    1.520633    1.913404    2.166207
    9.600000    1.468606    1.890015    2.084954
    9.700000    1.423129    1.831869    1.996397
    9.800000    1.373875    1.745446    1.906548
    9.900000    1.312026    1.665416    1.824687
   10.000000    1.245013    1.608029    1.749021
   10.100000    1.190211    1.567507    1.666837
   10.200000    1.152440    1.529981    1.572012
   10.300000    1.123515    1.485609    1.475069
   10.500000    1.076801    1.385026    1.333792
   11.000000    0.859219    1.180991    1.125287
   11.500000    0.694346    1.076209    0.992398
   12.000000    0.551808    0.966015    0.911292
   12.500000    0.516688    0.859163    0.820974
   13.000000    0.561428    0.812430    0.818387
   13.500000    0.565012    0.761437    0.759759
   14.000000    0.558169    0.735162    0.748323
   14.500000    0.603138    0.791633    0.778528
   15.000000    0.863483    0.730673    0.782018
   15.500000    0.855756    0.676646    0.782642
   16.000000    0.586867    0.640697    0.696264
   16.500000    0.574431    0.586851    0.555656
   17.000000    0.639921    0.516407    0.416386
   17.500000    0.572726    0.386769    0.352831
   18.000000    0.360434    0.342352    0.306709
   18.500000    0.256087    0.284819    0.273929
   19.000000    0.206255    0.243006    0.244030
   19.500000    0.183613    0.226528    0.230303
   20.000000    0.173929    0.209251    0.213415
   20.500000    0.173350    0.193587    0.208479
   21.000000    0.170419    0.189720    0.203821
```

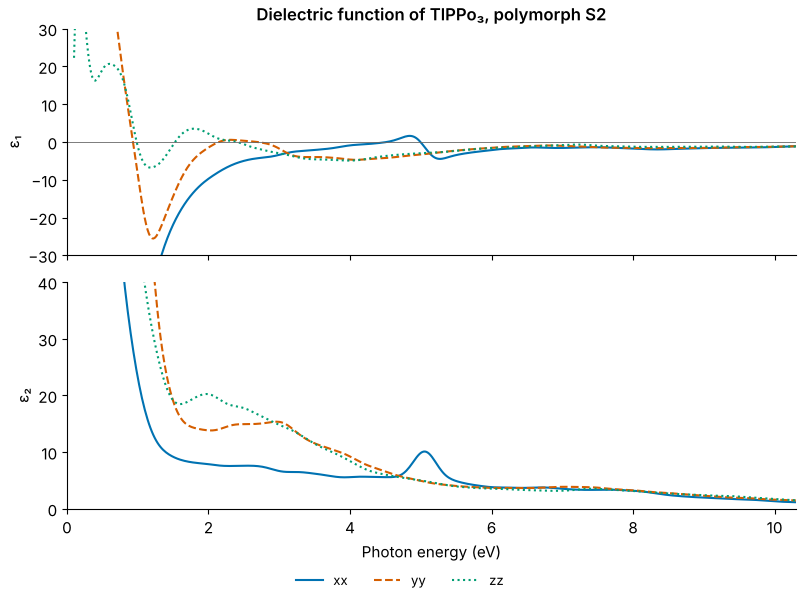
The real (top) and imaginary (bottom) diagonal parts of the dielectric tensor from independent transitions in r²SCAN+rVV10, with the free electrons' term. It is drawn from 0.1 eV, with the scales cut.

The table gives the tensor that results, in the axes above, each value as a mean over 0.02 eV. The complex index is n + ik = √ε, the absorption coefficient is α = 4πk/λ, and the reflectance face on is |(√ε − 1)/(√ε + 1)|². In the table n, k and α are those of the mean of the tensor's diagonal, and R is the mean over its three principal polarisations.

| Energy (eV) | ε₁ xx | ε₁ yy | ε₁ zz | ε₂ xx | ε₂ yy | ε₂ zz | n | k | α (1/µm) | R (%) |
| --- | --- | --- | --- | --- | --- | --- | --- | --- | --- | --- |
| 0.2 | -655.69 | 104.78 | 43.26 | 690.31 | 98.65 | 122.42 | 9.448 | 16.077 | 32.59 | 81.2 |
| 0.3 | -403.57 | 73.62 | 23.37 | 351.08 | 89.25 | 95.49 | 7.197 | 12.409 | 37.73 | 79.5 |
| 0.4 | -278.40 | 61.33 | 16.23 | 194.18 | 79.58 | 69.40 | 5.727 | 9.987 | 40.49 | 77.6 |
| 0.5 | -197.55 | 54.65 | 19.12 | 117.68 | 79.00 | 55.96 | 5.124 | 8.217 | 41.64 | 76.2 |
| 0.6 | -145.81 | 44.81 | 20.68 | 78.07 | 82.66 | 51.92 | 4.950 | 7.161 | 43.55 | 75.7 |
| 0.7 | -111.62 | 31.33 | 19.72 | 55.38 | 84.80 | 51.24 | 4.834 | 6.600 | 46.82 | 75.7 |
| 0.8 | -88.41 | 17.10 | 15.96 | 41.17 | 83.04 | 52.78 | 4.656 | 6.335 | 51.37 | 76.0 |
| 0.9 | -71.95 | 4.25 | 7.82 | 31.01 | 78.71 | 53.01 | 4.350 | 6.235 | 56.88 | 76.6 |
| 1.0 | -59.14 | -8.54 | -1.13 | 23.20 | 72.37 | 47.91 | 3.880 | 6.163 | 62.47 | 77.2 |
| 1.1 | -48.49 | -20.20 | -5.94 | 17.47 | 61.00 | 39.47 | 3.290 | 5.975 | 66.62 | 77.4 |
| 1.2 | -39.56 | -25.47 | -6.76 | 13.61 | 45.72 | 31.88 | 2.717 | 5.596 | 68.06 | 77.0 |
| 1.3 | -32.23 | -23.70 | -5.77 | 11.26 | 32.58 | 26.01 | 2.292 | 5.081 | 66.95 | 75.7 |
| 1.4 | -26.42 | -19.12 | -3.60 | 9.95 | 24.12 | 21.64 | 2.047 | 4.535 | 64.35 | 73.2 |
| 1.5 | -21.89 | -14.41 | -0.77 | 9.17 | 19.05 | 19.15 | 1.961 | 4.025 | 61.20 | 69.9 |
| 1.6 | -18.31 | -10.21 | 1.68 | 8.66 | 16.17 | 18.47 | 2.004 | 3.600 | 58.39 | 66.4 |
| 1.7 | -15.43 | -6.85 | 3.11 | 8.34 | 14.81 | 18.85 | 2.121 | 3.300 | 56.85 | 63.4 |
| 1.8 | -13.11 | -4.44 | 3.51 | 8.13 | 14.26 | 19.53 | 2.243 | 3.116 | 56.85 | 60.9 |
| 1.9 | -11.24 | -2.77 | 3.12 | 8.00 | 13.99 | 20.09 | 2.330 | 3.010 | 57.97 | 59.0 |
| 2.0 | -9.74 | -1.48 | 2.19 | 7.87 | 13.83 | 20.22 | 2.375 | 2.941 | 59.62 | 57.4 |
| 2.1 | -8.47 | -0.40 | 1.19 | 7.70 | 13.88 | 19.73 | 2.393 | 2.878 | 61.26 | 56.0 |
| 2.2 | -7.33 | 0.32 | 0.60 | 7.58 | 14.23 | 18.94 | 2.410 | 2.818 | 62.84 | 54.6 |
| 2.3 | -6.36 | 0.57 | 0.34 | 7.54 | 14.65 | 18.34 | 2.430 | 2.779 | 64.79 | 53.6 |
| 2.4 | -5.59 | 0.48 | 0.01 | 7.56 | 14.88 | 18.05 | 2.440 | 2.766 | 67.28 | 52.8 |
| 2.5 | -5.00 | 0.32 | -0.60 | 7.59 | 14.93 | 17.77 | 2.427 | 2.766 | 70.09 | 52.3 |
| 2.6 | -4.58 | 0.17 | -1.27 | 7.59 | 14.94 | 17.23 | 2.397 | 2.764 | 72.85 | 51.9 |
| 2.7 | -4.30 | -0.03 | -1.79 | 7.52 | 14.99 | 16.60 | 2.362 | 2.760 | 75.52 | 51.7 |
| 2.8 | -4.09 | -0.34 | -2.24 | 7.31 | 15.12 | 16.01 | 2.322 | 2.759 | 78.30 | 51.6 |
| 2.9 | -3.82 | -0.88 | -2.65 | 6.98 | 15.30 | 15.39 | 2.274 | 2.761 | 81.15 | 51.6 |
| 3.0 | -3.41 | -1.76 | -2.99 | 6.66 | 15.33 | 14.81 | 2.218 | 2.765 | 84.06 | 51.5 |
| 3.1 | -2.95 | -2.82 | -3.36 | 6.50 | 14.88 | 14.29 | 2.148 | 2.767 | 86.95 | 51.3 |
| 3.2 | -2.60 | -3.61 | -3.80 | 6.49 | 13.96 | 13.72 | 2.065 | 2.758 | 89.44 | 51.1 |
| 3.3 | -2.41 | -3.94 | -4.22 | 6.46 | 12.97 | 13.01 | 1.981 | 2.729 | 91.28 | 51.0 |
| 3.4 | -2.27 | -4.01 | -4.48 | 6.35 | 12.16 | 12.22 | 1.905 | 2.687 | 92.59 | 50.7 |
| 3.5 | -2.12 | -3.99 | -4.60 | 6.19 | 11.55 | 11.47 | 1.844 | 2.640 | 93.65 | 50.3 |
| 3.6 | -1.96 | -4.02 | -4.64 | 6.02 | 11.08 | 10.83 | 1.792 | 2.597 | 94.78 | 49.9 |
| 3.7 | -1.77 | -4.11 | -4.70 | 5.82 | 10.66 | 10.27 | 1.741 | 2.561 | 96.03 | 49.6 |
| 3.8 | -1.50 | -4.25 | -4.81 | 5.64 | 10.24 | 9.71 | 1.689 | 2.525 | 97.24 | 49.2 |
| 3.9 | -1.18 | -4.45 | -4.91 | 5.55 | 9.79 | 9.08 | 1.636 | 2.488 | 98.35 | 48.9 |
| 4.0 | -0.90 | -4.66 | -4.93 | 5.58 | 9.21 | 8.41 | 1.580 | 2.448 | 99.24 | 48.7 |
| 4.1 | -0.73 | -4.73 | -4.84 | 5.64 | 8.54 | 7.72 | 1.522 | 2.398 | 99.65 | 48.5 |
| 4.2 | -0.62 | -4.63 | -4.60 | 5.65 | 7.92 | 7.08 | 1.474 | 2.335 | 99.41 | 48.1 |
| 4.3 | -0.48 | -4.48 | -4.25 | 5.62 | 7.43 | 6.60 | 1.442 | 2.270 | 98.91 | 47.4 |
| 4.4 | -0.30 | -4.36 | -3.95 | 5.59 | 7.01 | 6.27 | 1.422 | 2.211 | 98.62 | 46.6 |
| 4.5 | -0.06 | -4.25 | -3.72 | 5.57 | 6.57 | 6.01 | 1.404 | 2.156 | 98.32 | 45.9 |
| 4.6 | 0.32 | -4.09 | -3.52 | 5.59 | 6.13 | 5.77 | 1.394 | 2.092 | 97.52 | 45.1 |
| 4.7 | 0.91 | -3.87 | -3.35 | 5.86 | 5.76 | 5.56 | 1.414 | 2.025 | 96.47 | 44.2 |
| 4.8 | 1.52 | -3.66 | -3.20 | 6.77 | 5.47 | 5.37 | 1.475 | 1.989 | 96.77 | 44.2 |
| 4.9 | 1.40 | -3.49 | -3.08 | 8.38 | 5.20 | 5.18 | 1.543 | 2.026 | 100.62 | 45.3 |
| 5.0 | -0.10 | -3.33 | -2.99 | 9.85 | 4.92 | 5.00 | 1.547 | 2.129 | 107.89 | 46.9 |
| 5.1 | -2.46 | -3.12 | -2.91 | 9.89 | 4.65 | 4.79 | 1.451 | 2.221 | 114.82 | 48.5 |
| 5.2 | -4.16 | -2.88 | -2.82 | 8.39 | 4.43 | 4.56 | 1.299 | 2.230 | 117.55 | 49.5 |
| 5.3 | -4.45 | -2.66 | -2.70 | 6.59 | 4.28 | 4.32 | 1.174 | 2.156 | 115.82 | 49.5 |
| 5.4 | -3.97 | -2.47 | -2.53 | 5.45 | 4.14 | 4.10 | 1.111 | 2.055 | 112.49 | 48.4 |
| 5.5 | -3.47 | -2.29 | -2.34 | 4.89 | 4.02 | 3.94 | 1.087 | 1.970 | 109.82 | 46.9 |
| 5.6 | -3.11 | -2.11 | -2.16 | 4.55 | 3.92 | 3.82 | 1.077 | 1.902 | 107.98 | 45.5 |
| 5.7 | -2.83 | -1.95 | -1.99 | 4.30 | 3.84 | 3.73 | 1.072 | 1.846 | 106.62 | 44.1 |
| 5.8 | -2.59 | -1.81 | -1.85 | 4.10 | 3.78 | 3.65 | 1.070 | 1.796 | 105.60 | 42.9 |
| 5.9 | -2.37 | -1.67 | -1.72 | 3.93 | 3.72 | 3.59 | 1.071 | 1.750 | 104.68 | 41.7 |
| 6.0 | -2.14 | -1.52 | -1.61 | 3.81 | 3.67 | 3.55 | 1.077 | 1.708 | 103.85 | 40.4 |
| 6.1 | -1.94 | -1.39 | -1.53 | 3.76 | 3.66 | 3.52 | 1.088 | 1.674 | 103.51 | 39.2 |
| 6.2 | -1.80 | -1.29 | -1.46 | 3.74 | 3.67 | 3.46 | 1.098 | 1.650 | 103.69 | 38.4 |
| 6.3 | -1.70 | -1.22 | -1.39 | 3.71 | 3.67 | 3.39 | 1.102 | 1.628 | 103.95 | 37.6 |
| 6.4 | -1.59 | -1.15 | -1.31 | 3.68 | 3.66 | 3.33 | 1.108 | 1.606 | 104.15 | 36.9 |
| 6.5 | -1.50 | -1.09 | -1.22 | 3.69 | 3.65 | 3.29 | 1.117 | 1.586 | 104.50 | 36.2 |
| 6.6 | -1.45 | -1.01 | -1.15 | 3.73 | 3.66 | 3.25 | 1.128 | 1.574 | 105.26 | 35.6 |
| 6.7 | -1.49 | -0.94 | -1.08 | 3.76 | 3.71 | 3.21 | 1.136 | 1.568 | 106.48 | 35.3 |
| 6.8 | -1.55 | -0.93 | -1.00 | 3.72 | 3.78 | 3.18 | 1.137 | 1.565 | 107.89 | 35.2 |
| 6.9 | -1.59 | -0.96 | -0.90 | 3.63 | 3.84 | 3.16 | 1.135 | 1.561 | 109.15 | 35.1 |
| 7.0 | -1.58 | -1.02 | -0.80 | 3.52 | 3.87 | 3.18 | 1.133 | 1.554 | 110.29 | 35.0 |
| 7.1 | -1.54 | -1.09 | -0.71 | 3.43 | 3.87 | 3.24 | 1.134 | 1.550 | 111.52 | 34.8 |
| 7.2 | -1.50 | -1.16 | -0.68 | 3.37 | 3.85 | 3.35 | 1.137 | 1.550 | 113.09 | 34.8 |
| 7.3 | -1.45 | -1.22 | -0.72 | 3.33 | 3.82 | 3.47 | 1.137 | 1.557 | 115.22 | 35.0 |
| 7.4 | -1.41 | -1.31 | -0.85 | 3.32 | 3.79 | 3.53 | 1.130 | 1.570 | 117.78 | 35.5 |
| 7.5 | -1.40 | -1.41 | -0.99 | 3.34 | 3.72 | 3.50 | 1.113 | 1.582 | 120.28 | 36.1 |
| 7.6 | -1.43 | -1.49 | -1.08 | 3.36 | 3.61 | 3.43 | 1.091 | 1.588 | 122.32 | 36.7 |
| 7.7 | -1.51 | -1.52 | -1.13 | 3.36 | 3.49 | 3.35 | 1.069 | 1.589 | 124.02 | 37.2 |
| 7.8 | -1.59 | -1.52 | -1.17 | 3.32 | 3.39 | 3.28 | 1.048 | 1.589 | 125.62 | 37.6 |
| 7.9 | -1.67 | -1.54 | -1.21 | 3.25 | 3.32 | 3.21 | 1.026 | 1.589 | 127.26 | 38.1 |
| 8.0 | -1.74 | -1.58 | -1.26 | 3.18 | 3.25 | 3.13 | 1.001 | 1.590 | 128.96 | 38.7 |
| 8.1 | -1.84 | -1.62 | -1.29 | 3.08 | 3.15 | 3.03 | 0.971 | 1.589 | 130.47 | 39.4 |
| 8.2 | -1.92 | -1.64 | -1.30 | 2.94 | 3.03 | 2.93 | 0.938 | 1.581 | 131.43 | 40.0 |
| 8.3 | -1.97 | -1.63 | -1.30 | 2.76 | 2.92 | 2.85 | 0.908 | 1.567 | 131.85 | 40.5 |
| 8.4 | -1.96 | -1.61 | -1.30 | 2.57 | 2.84 | 2.78 | 0.880 | 1.550 | 131.96 | 40.8 |
| 8.5 | -1.91 | -1.62 | -1.30 | 2.41 | 2.76 | 2.69 | 0.856 | 1.531 | 131.88 | 41.0 |
| 8.6 | -1.85 | -1.63 | -1.28 | 2.29 | 2.67 | 2.61 | 0.836 | 1.511 | 131.70 | 41.0 |
| 8.7 | -1.79 | -1.63 | -1.26 | 2.19 | 2.58 | 2.56 | 0.818 | 1.492 | 131.59 | 41.0 |
| 8.8 | -1.73 | -1.62 | -1.25 | 2.10 | 2.48 | 2.51 | 0.801 | 1.475 | 131.53 | 41.1 |
| 8.9 | -1.67 | -1.60 | -1.25 | 2.03 | 2.39 | 2.45 | 0.786 | 1.458 | 131.49 | 41.1 |
| 9.0 | -1.62 | -1.58 | -1.25 | 1.97 | 2.30 | 2.39 | 0.770 | 1.442 | 131.51 | 41.1 |
| 9.1 | -1.59 | -1.56 | -1.24 | 1.92 | 2.20 | 2.33 | 0.754 | 1.426 | 131.50 | 41.2 |
| 9.2 | -1.56 | -1.53 | -1.22 | 1.85 | 2.11 | 2.29 | 0.740 | 1.409 | 131.38 | 41.2 |
| 9.3 | -1.53 | -1.48 | -1.23 | 1.78 | 2.03 | 2.26 | 0.726 | 1.393 | 131.32 | 41.3 |
| 9.4 | -1.49 | -1.42 | -1.26 | 1.72 | 1.96 | 2.22 | 0.713 | 1.379 | 131.38 | 41.3 |
| 9.5 | -1.45 | -1.38 | -1.30 | 1.67 | 1.92 | 2.14 | 0.700 | 1.366 | 131.53 | 41.4 |
| 9.6 | -1.43 | -1.36 | -1.31 | 1.63 | 1.88 | 2.05 | 0.685 | 1.355 | 131.87 | 41.6 |
| 9.7 | -1.43 | -1.36 | -1.30 | 1.58 | 1.82 | 1.97 | 0.665 | 1.345 | 132.20 | 42.2 |
| 9.8 | -1.43 | -1.34 | -1.29 | 1.49 | 1.74 | 1.88 | 0.641 | 1.329 | 131.96 | 42.7 |
| 9.9 | -1.40 | -1.30 | -1.28 | 1.39 | 1.66 | 1.81 | 0.619 | 1.306 | 131.06 | 43.1 |
| 10.0 | -1.33 | -1.24 | -1.26 | 1.30 | 1.60 | 1.74 | 0.602 | 1.282 | 129.91 | 43.1 |
| 10.1 | -1.26 | -1.20 | -1.25 | 1.24 | 1.55 | 1.65 | 0.588 | 1.258 | 128.81 | 43.0 |
| 10.2 | -1.20 | -1.16 | -1.23 | 1.19 | 1.51 | 1.56 | 0.575 | 1.235 | 127.69 | 42.9 |
| 10.5 | -1.04 | -1.06 | -1.06 | 1.10 | 1.36 | 1.36 | 0.548 | 1.163 | 123.80 | 41.7 |
| 11.0 | -0.88 | -0.83 | -0.88 | 0.91 | 1.21 | 1.16 | 0.515 | 1.062 | 118.35 | 40.1 |
| 11.5 | -0.61 | -0.74 | -0.66 | 0.76 | 1.10 | 1.01 | 0.498 | 0.958 | 111.62 | 37.3 |
| 12.0 | -0.41 | -0.56 | -0.49 | 0.73 | 0.99 | 0.93 | 0.510 | 0.865 | 105.24 | 32.7 |
| 12.5 | -0.35 | -0.46 | -0.36 | 0.68 | 0.88 | 0.84 | 0.498 | 0.800 | 101.29 | 31.0 |
| 13.0 | -0.17 | -0.33 | -0.25 | 0.62 | 0.84 | 0.85 | 0.528 | 0.727 | 95.76 | 26.3 |
| 13.5 | -0.03 | -0.24 | -0.17 | 0.61 | 0.78 | 0.76 | 0.541 | 0.661 | 90.46 | 22.9 |
| 14.0 | 0.07 | -0.12 | -0.04 | 0.70 | 0.75 | 0.76 | 0.594 | 0.618 | 87.73 | 18.7 |
| 14.5 | 0.00 | -0.12 | -0.01 | 0.65 | 0.80 | 0.79 | 0.592 | 0.629 | 92.45 | 19.2 |
| 15.0 | 0.13 | -0.09 | -0.05 | 0.65 | 0.72 | 0.79 | 0.599 | 0.602 | 91.49 | 17.9 |
| 15.5 | 0.05 | -0.10 | -0.03 | 0.64 | 0.68 | 0.78 | 0.580 | 0.605 | 95.06 | 19.0 |
| 16.0 | 0.11 | -0.06 | -0.12 | 0.54 | 0.62 | 0.68 | 0.543 | 0.565 | 91.59 | 19.5 |
| 16.5 | 0.22 | -0.03 | -0.11 | 0.55 | 0.58 | 0.55 | 0.544 | 0.517 | 86.54 | 18.4 |
| 17.0 | 0.21 | -0.06 | -0.06 | 0.68 | 0.52 | 0.42 | 0.534 | 0.506 | 87.21 | 19.7 |
| 17.5 | -0.02 | 0.00 | 0.04 | 0.65 | 0.39 | 0.35 | 0.485 | 0.479 | 84.93 | 20.7 |
| 18.0 | -0.02 | 0.06 | 0.11 | 0.39 | 0.34 | 0.31 | 0.449 | 0.387 | 70.57 | 20.1 |
| 18.5 | 0.09 | 0.12 | 0.17 | 0.27 | 0.29 | 0.28 | 0.464 | 0.298 | 55.93 | 17.0 |
| 19.0 | 0.19 | 0.19 | 0.23 | 0.21 | 0.25 | 0.24 | 0.508 | 0.231 | 44.41 | 12.7 |
| 19.5 | 0.27 | 0.25 | 0.29 | 0.19 | 0.23 | 0.23 | 0.557 | 0.195 | 38.50 | 9.6 |
| 20.0 | 0.34 | 0.30 | 0.33 | 0.18 | 0.21 | 0.22 | 0.594 | 0.171 | 34.71 | 7.6 |
| 20.5 | 0.39 | 0.34 | 0.38 | 0.18 | 0.19 | 0.21 | 0.628 | 0.156 | 32.40 | 6.1 |
| 21.0 | 0.42 | 0.38 | 0.41 | 0.19 | 0.19 | 0.21 | 0.651 | 0.149 | 31.82 | 5.3 |

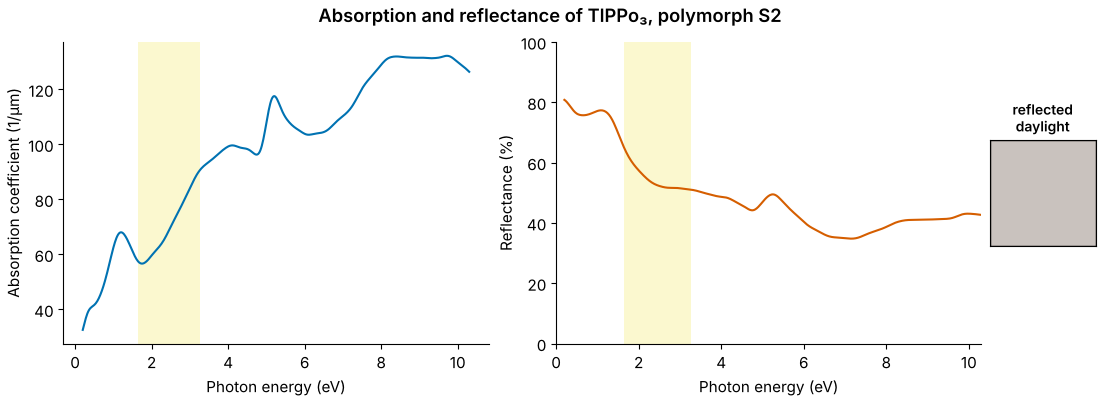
The absorption coefficient of the mean permittivity (left), and the reflectance face on as a mean over polarisations, smoothed by 0.05 eV (middle). Yellow marks the visible range. The square is the colour of reflected daylight.

Reflected daylight has the CIELAB coordinates L* 79, a* 2, b* 3, which is light grey.

### Energy loss and films

A fast electron loses energy in proportion to −Im(1/ε), which peaks at a plasmon, where ε₁ passes through zero. A peak at which ε₁ stays far from zero comes from transitions between bands, and the main plasmon can lie above the range shown. Local fields, which are left out, move such peaks.

A free-standing film of thickness d passes the share |(1 − r²) e^(iδ) / (1 − r² e^(2iδ))|² of the light, with r = (√ε − 1)/(√ε + 1) and δ = 2π √ε d/λ. The table gives it in %, for the mean permittivity.

| Wavelength (nm) | 5 nm | 20 nm | 50 nm |
| --- | --- | --- | --- |
| 193 | 58.4 | 14.0 | 0.7 |
| 248 | 48.4 | 9.6 | 0.4 |
| 355 | 47.5 | 10.1 | 0.7 |
| 405 | 45.7 | 10.1 | 0.9 |
| 486 | 48.5 | 12.2 | 1.6 |
| 589 | 53.2 | 15.2 | 2.5 |
| 656 | 55.6 | 16.6 | 3.0 |
| 1064 | 42.0 | 8.0 | 0.9 |
| 1550 | 38.5 | 7.9 | 1.4 |
| 2500 | 41.1 | 8.8 | 1.6 |

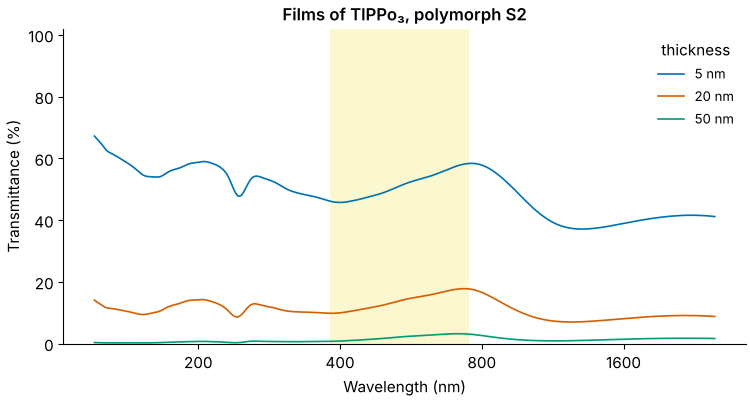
The transmittance of free-standing films of fine grains. Yellow marks the visible range.

### Error bars

Each value was found again on each mesh alone. Its error bar is their standard deviation. The meshes are close to each other, and all have the same count along a₂ and a₃, so that covers only part of the sampling's error, and not the smearing, the functional or the assumed damping. Every mesh has the carriers' plasma energies, whose own error is left out.

|  | Value | 2×2×2 | 3×2×2 | 4×2×2 | ± |
| --- | --- | --- | --- | --- | --- |
| Plasma edge along x, where ε₁ first rises through zero (eV) | 4.52 | 4.58 | 4.55 | 4.00 | 0.32 |
| Reflectance at 193 nm (%) | 36.7 | 38.1 | 37.7 | 34.5 | 2.0 |
| Reflectance at 450 nm (%) | 51.6 | 53.2 | 52.4 | 49.6 | 1.9 |
| Reflectance at 589 nm (%) | 55.9 | 59.3 | 57.8 | 49.3 | 5.4 |
| Reflectance at 1550 nm (%) | 76.0 | 75.4 | 75.8 | 76.7 | 0.7 |

### Limits

n, k, α, the loss function and the films use the plain mean of ε, which is rough wherever ε₁ has unlike signs along the axes.

Further known sources of error: the limited number of empty bands.
